# Growing a film: the amorphous limit and substrates: Na3Hg2HN6O19, polymorph F1

The nominal charges in Na3Hg2HN6O19 are Na +1, Hg +2, H +1, N +5 and O -2.

Five copies of S1, of 124 atoms each, were melted in the learned potential at 1600 K, which is superheated and no melting point, and held there for 8 ps. Each liquid was relaxed as it stood, and also cooled from 1200 to 320 K at 27.5 K/ps and then relaxed.

To melt it, the crystal was expanded and heated in steps. The slowest element's mean square displacement in each step, as the median of the five, and then in each held liquid over its second half:
```
1200 K  3.65 Å²
1600 K  6.42 Å²
in the liquids: 7.5 7.4 14.3 12.1 11.0 Å²
```

Energies in meV/atom at 0 K. Strongest Bragg peak (S1 has 0.21; above 0.5 not counted as a glass, a test that a recrystallised sample would pass here). Share of the nominal anions bonded to another one.
```
melt  quench   E - E(S1)  V/V(S1)  Bragg peak  paired anions
   1  at once      +21.5     1.06        0.10           0.00
   2  at once      +27.9     1.06        0.11           0.00  not fully relaxed
   3  at once      +32.9     1.12        0.10           0.00
   4  at once      +22.4     1.06        0.10           0.00
   5  at once      +27.7     1.06        0.11           0.00
   1  cooled       +20.4     1.10        0.11           0.00
   2  cooled       +17.9     1.08        0.12           0.00
   3  cooled       +25.0     1.09        0.10           0.00
   4  cooled       +23.4     1.10        0.10           0.00
   5  cooled       +18.4     1.07        0.10           0.00
at once: 5 glasses, lowest +21.5, mean +26.5, standard deviation 4.6
cooled: 5 glasses, lowest +17.9, mean +21.0, standard deviation 3.1
```

The samples are small and were cooled in picoseconds, so a real amorphous film would lie lower, and the limit is an upper bound. The standard deviation is between melts, and leaves out the error of the potential. Only lattices were compared, with nothing calculated of the interface or of reactions at it. Matches in large cells often arise by chance.

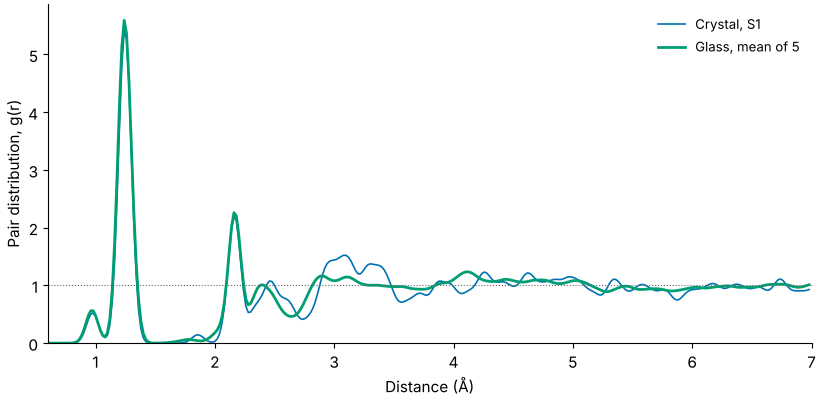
The pair distribution of all atoms in S1 and in the cooled glasses, broadened by 0.05 Å.

Each close polymorph's matches follow. Planes are indexed in the conventional cell on the first line, and a positive strain stretches the film.

```
F1: P2_1, a b c 7.922 8.053 11.723, angles 90.0 91.4 90.0, from DFT, at this ordering's positions with shared sites taken as one
substrate  face        film plane  cells, film:substrate  area (Å²)  film's strains (%)
GaAs       (0 0 1)     (0 0 1)                       1:4       63.8  +0.86 -0.79
Ge         (0 0 1)     (0 0 1)                       1:4       63.9  +0.94 -0.70
KTaO3      (0 0 1)     (0 0 1)                       1:4       63.4  +0.53 -1.11
LiF        (0 0 1)     (0 0 1)                       1:8       63.3  +0.41 -1.23
MgAl2O4    (0 0 1)     (0 0 1)                       1:2       65.0  +1.80 +0.14
substrates that match: 12 of 29, the first 6 shown
```

```
S8: P1, a b c 7.889 8.130 11.640, angles 89.3 88.3 89.1, from DFT
substrate  face        film plane  cells, film:substrate  area (Å²)  film's strains (%)
Ge         (0 0 1)     (0 0 1)                       1:4       63.9  +1.55 -1.81
GaAs       (0 0 1)     (0 0 1)                       1:4       63.8  +1.46 -1.89
KTaO3      (0 0 1)     (0 0 1)                       1:4       63.4  +1.13 -2.21
LiF        (0 0 1)     (0 0 1)                       1:8       63.3  +1.01 -2.33
MgAl2O4    (0 0 1)     (0 0 1)                       1:2       65.0  +2.41 -0.97
SrTiO3     (0 0 1)     (0 1 0)                       1:6       91.1  +1.34 -2.04
substrates that match: 12 of 29, the first 6 shown
```

```
S2: P1, a b c 7.848 8.084 11.791, angles 90.3 91.5 90.1, from DFT
substrate  face        film plane  cells, film:substrate  area (Å²)  film's strains (%)
KTaO3      (0 0 1)     (0 0 1)                       1:4       63.4  +1.48 -1.49
LiF        (0 0 1)     (0 0 1)                       1:8       63.3  +1.36 -1.61
GaAs       (0 0 1)     (0 0 1)                       1:4       63.8  +1.81 -1.18
Ge         (0 0 1)     (0 0 1)                       1:4       63.9  +1.89 -1.09
MgAl2O4    (0 0 1)     (0 0 1)                       1:2       65.0  +2.76 -0.25
substrates that match: 12 of 29, the first 6 shown
```

```
S4: P2_1, a b c 7.791 8.122 11.785, angles 90.0 91.0 90.0, from DFT
substrate  face        film plane  cells, film:substrate  area (Å²)  film's strains (%)
LiF        (0 0 1)     (0 0 1)                       1:8       63.3  +2.10 -2.06
KTaO3      (0 0 1)     (0 0 1)                       1:4       63.4  +2.22 -1.94
GaAs       (0 0 1)     (0 0 1)                       1:4       63.8  +2.55 -1.63
Ge         (0 0 1)     (0 0 1)                       1:4       63.9  +2.64 -1.55
GaP        (0 0 1)     (0 1 0)                       1:6       88.8  -0.73 -2.60
Si         (0 0 1)     (0 1 0)                       1:6       88.6  -0.82 -2.69
substrates that match: 13 of 29, the first 6 shown
```

```
S16: P1, a b c 7.829 8.073 11.979, angles 87.8 89.0 89.1, from DFT
substrate  face        film plane  cells, film:substrate  area (Å²)  film's strains (%)
LiF        (0 0 1)     (0 0 1)                       1:8       63.3  +1.80 -1.66
KTaO3      (0 0 1)     (0 0 1)                       1:4       63.4  +1.92 -1.54
GaAs       (0 0 1)     (0 0 1)                       1:4       63.8  +2.25 -1.22
Ge         (0 0 1)     (0 0 1)                       1:4       63.9  +2.34 -1.14
NaCl       (0 0 1)     (0 0 1)                       1:4       61.6  +0.47 -2.94
substrates that match: 11 of 29, the first 6 shown
```

```
S17: P1, a b c 7.893 7.953 11.921, angles 90.4 90.8 90.1, from DFT
substrate  face        film plane  cells, film:substrate  area (Å²)  film's strains (%)
NdGaO3     (1 0 1)     (0 0 1)                       1:1       59.6  -2.27 -2.82
LiF        (0 0 1)     (0 0 1)                       1:8       63.3  +0.80 -0.01
KTaO3      (0 0 1)     (0 0 1)                       1:4       63.4  +0.92 +0.11
GaAs       (0 0 1)     (0 0 1)                       1:4       63.8  +1.25 +0.44
NaCl       (0 0 1)     (0 0 1)                       1:4       61.6  -0.51 -1.31
substrates that match: 11 of 29, the first 6 shown
```

```
S14: P1, a b c 7.813 8.041 12.029, angles 92.3 92.8 91.8, from DFT
substrate  face        film plane  cells, film:substrate  area (Å²)  film's strains (%)
LiF        (0 0 1)     (0 0 1)                       1:8       63.3  +2.57 -1.77
KTaO3      (0 0 1)     (0 0 1)                       1:4       63.4  +2.70 -1.65
Ge         (0 0 1)     (1 0 0)                       1:6       95.9  +1.64 -2.37
GaAs       (0 0 1)     (1 0 0)                       1:6       95.7  +1.56 -2.45
substrates that match: 5 of 29
```

```
S15: P1, a b c 7.819 8.100 11.913, angles 92.8 92.5 91.0, from DFT
substrate  face        film plane  cells, film:substrate  area (Å²)  film's strains (%)
LiF        (0 0 1)     (0 0 1)                       1:8       63.3  +1.95 -2.00
KTaO3      (0 0 1)     (0 0 1)                       1:4       63.4  +2.07 -1.88
GaAs       (0 0 1)     (0 0 1)                       1:4       63.8  +2.40 -1.56
Ge         (0 0 1)     (0 0 1)                       1:4       63.9  +2.49 -1.48
NaCl       (0 0 1)     (0 1 0)                       1:6       92.4  +2.01 -2.62
substrates that match: 5 of 29
```

```
S46: P1, a b c 7.973 8.143 11.786, angles 91.7 91.2 91.4, from DFT
substrate  face        film plane  cells, film:substrate  area (Å²)  film's strains (%)
MgAl2O4    (0 0 1)     (0 0 1)                       1:2       65.0  +1.73 -1.51
Ge         (0 0 1)     (0 0 1)                       1:4       63.9  +0.87 -2.34
GaAs       (0 0 1)     (0 0 1)                       1:4       63.8  +0.79 -2.42
KTaO3      (0 0 1)     (0 0 1)                       1:4       63.4  +0.47 -2.73
LiF        (0 0 1)     (0 0 1)                       1:8       63.3  +0.34 -2.85
NaCl       (0 0 1)     (0 1 0)                       1:6       92.4  +0.46 -2.06
substrates that match: 10 of 29, the first 6 shown
```

```
S18: P1, a b c 7.983 8.177 11.762, angles 88.8 87.9 89.6, from the potential
substrate  face        film plane  cells, film:substrate  area (Å²)  film's strains (%)
MgAl2O4    (0 0 1)     (0 0 1)                       1:2       64.9  +1.00 -1.51
GaAs       (0 0 1)     (0 0 1)                       1:4       63.8  +0.12 -2.37
Ge         (0 0 1)     (0 0 1)                       1:4       63.8  +0.09 -2.41
KTaO3      (0 0 1)     (0 0 1)                       1:4       63.3  -0.30 -2.78
LiF        (0 0 1)     (0 0 1)                       1:8       63.1  -0.47 -2.94
InP        (1 1 0)     (1 0 0)                       1:4       97.0  +1.84 -0.90
substrates that match: 11 of 29, the first 6 shown
```

Those substrates' conventional cells, in Å, as relaxed in r²SCAN+rVV10:
```
GaAs     F-43m     5.649 5.649 5.649
Ge       Fd-3m     5.654 5.654 5.654
KTaO3    Pm-3m     3.982 3.982 3.982
LiF      Fm-3m     3.977 3.977 3.977
MgAl2O4  Fd-3m     8.064 8.064 8.064
SrTiO3   Pm-3m     3.897 3.897 3.897
GaP      F-43m     5.439 5.439 5.439
Si       Fd-3m     5.434 5.434 5.434
NaCl     Fm-3m     5.551 5.551 5.551
NdGaO3   Pnma      5.504 7.711 5.429
```

Those substrates' conventional cells, in Å, as relaxed in the learned potential:
```
MgAl2O4  Fd-3m     8.058 8.058 8.058
GaAs     F-43m     5.648 5.648 5.648
Ge       Fd-3m     5.646 5.646 5.646
KTaO3    Pm-3m     3.977 3.977 3.977
LiF      Fm-3m     3.970 3.970 3.970
InP      F-43m     5.857 5.857 5.857
```
